# Optical properties: Na4Tl2Zn12Ag3Hg3Au36, polymorph F1 (part 1 of 2)

The nominal charges in Na4Tl2Zn12Ag3Hg3Au36 are Na +1, Tl +1, Zn +2, Ag +1, Hg +1 and Au -1.

Values are weighted means over 2 orderings of this polymorph, ordering F1-1 (P1) (83%) and ordering F1-554 (P1) (17%), which together stand for 100% of its weight at 300 K. Each one's share includes the orderings that it stands for, which have no DFT of their own.

## Ordering F1-1 (P1)

### Set-up

The cell has 60 atoms, and these vectors in Å, which fix the axes x, y and z and all fractional coordinates: a₁ = (9.6594, 0.0049, 0.0043); a₂ = (1.8412, 10.4243, 0.0087); a₃ = (2.8063, 0.6304, 10.2091). The ground state is that of r²SCAN+rVV10 in VASP, at 600 eV on a 4×3×4 mesh, with 1003 valence electrons.

```
       N       E                     dE             d eps       ncg     rms          rms(c)
DAV:   1    -0.221257873648E+04   -0.22126E+04   -0.29837E+01 47552   0.375E+01    0.193E+01
DAV:   2    -0.221121103640E+04    0.13677E+01   -0.69933E+00 48456   0.302E+01    0.165E+01
DAV:   3    -0.221128790078E+04   -0.76864E-01   -0.12729E+00 50416   0.824E+00    0.128E+01
DAV:   4    -0.221130488003E+04   -0.16979E-01   -0.40778E-01 44704   0.116E+01    0.286E+00
DAV:   5    -0.221127859882E+04    0.26281E-01   -0.19158E-01 43776   0.914E+00    0.585E-01
DAV:   6    -0.221128565812E+04   -0.70593E-02   -0.70608E-02 53032   0.137E+00    0.361E-01
DAV:   7    -0.221128580909E+04   -0.15097E-03   -0.55876E-03 47096   0.571E-01    0.268E-01
DAV:   8    -0.221128579779E+04    0.11305E-04   -0.92643E-04 43224   0.487E-01    0.188E-01
DAV:   9    -0.221128561696E+04    0.18083E-03   -0.44840E-04 29808   0.242E-01    0.475E-02
DAV:  10    -0.221128564061E+04   -0.23649E-04   -0.58524E-04 39832   0.233E-01    0.484E-02
DAV:  11    -0.221128564771E+04   -0.71055E-05   -0.10137E-04 21104   0.587E-02
   1 F= -.22112856E+04 E0= -.22112485E+04  d E =-.743563E-01
```

Its density was then held while many empty bands were found on other meshes. ε₂ is the sum of the squared dipoles of all the vertical transitions at each energy, broadened by Gaussians of 0.2 eV, and ε₁ follows from it by the Kramers–Kronig relation. This treats electrons and holes as independent, so it has no excitons, no local fields and no transitions that need a phonon. These are the optical run's main settings.

```
ENCUT = 600
NBANDS = 789
ISMEAR = 0
SIGMA = 0.2
METAGGA = R2SCAN
LUSE_VDW = True
BPARAM = 11.95
CPARAM = 0.0093
ICHARG = 11
LOPTICS = True
OMEGAMAX = 120
NEDOS = 12001
CSHIFT = 0.01
```

### Convergence

Bands cross the Fermi level, so there is no gap, and the free electrons screen light with a plasma energy ωp, which their velocities at the Fermi level set. The run has no spin. Magnetic order or a larger cell, which it doesn't allow, could open a gap. A run is complete up to its top band's lowest level, measured from the Fermi level, and VASP rounds the number of bands up to suit its processors.

On the 2×2×2 mesh VASP gives this tensor of ωp², in eV²:

```
 plasma frequency squared (from intraband transitions)
       0.000       0.000      -0.000
       0.000       0.000       0.000
      -0.000       0.000       0.000
```

On the 3×2×2 mesh VASP gives this tensor of ωp², in eV²:

```
 plasma frequency squared (from intraband transitions)
      15.174       3.642       0.669
       3.642       8.478       1.911
       0.669       1.911       7.240
```

On the 3×3×3 mesh VASP gives this tensor of ωp², in eV²:

```
 plasma frequency squared (from intraband transitions)
      18.557      -1.778       1.220
      -1.778      13.550      -0.962
       1.220      -0.962      11.506
```

| Mesh | Distinct points | Bands | Complete to (eV) | ωp² along x (eV²) | Along y | Along z |
| --- | --- | --- | --- | --- | --- | --- |
| 2×2×2 | 8 | 800 | 22.97 | 0.00 | 0.00 | 0.00 |
| 3×2×2 | 8 | 800 | 22.91 | 15.17 | 8.48 | 7.24 |
| 3×3×3 | 14 | 800 | 22.85 | 18.56 | 13.55 | 11.51 |

A metal's sums are rough, so the meshes are averaged. Symmetry cancels the velocity at every point of the 2×2×2 mesh, so its ωp² is left out of the mean, and it takes the others'. The free electrons add −ωp² / (ω (ω + iγ)) to the tensor, with an assumed damping γ of 0.1 eV. VASP's mean ωp² is 12.417 eV², whose root is 3.52 eV. That is rough, and its filling is smeared by 0.2 eV. The calculation of the carriers, which interpolates the bands to a far denser mesh, gave principal plasma energies of 2.468, 2.517 and 2.778 eV. Those are used from here on, along their own axes: 2.468 eV along (-0.24, -0.41, 0.88), 2.517 eV along (-0.04, 0.91, 0.41) and 2.778 eV along (0.97, -0.07, 0.23).

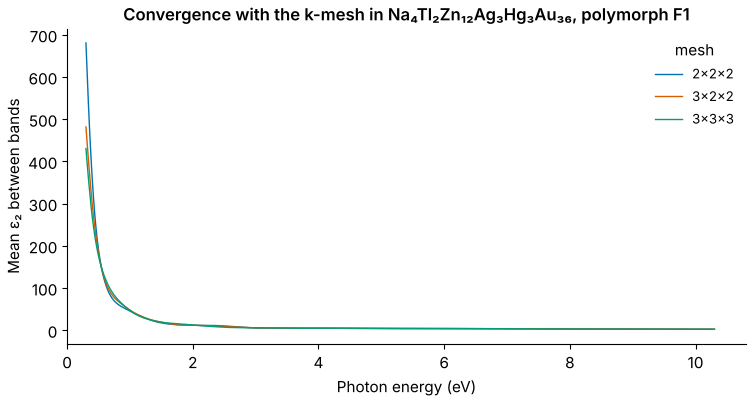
Ordering F1-1 (P1). The mean ε₂ of transitions between bands on each k-mesh, as calculated, with no shift and no further smoothing.

### The spectrum

 These are rows of VASP's imaginary part, every 0.1 eV and then every 0.5, on the 3×3×3 mesh, which has only the transitions between bands.

```
  frequency dependent IMAGINARY DIELECTRIC FUNCTION (independent particle, no local field effects) density-density
     E(ev)      X         Y         Z
    0.100000  565.237297  437.048203  417.567583
    0.200000  686.659488  534.944536  525.891593
    0.300000  493.043545  395.597627  402.854192
    0.400000  292.883334  251.182622  263.455158
    0.500000  179.004928  169.304781  179.497504
    0.600000  119.952208  124.597226  130.851198
    0.700000   86.848216   95.871101   99.773737
    0.800000   66.886042   75.982664   79.199219
    0.900000   53.665727   60.563631   63.318661
    1.000000   43.697648   47.285678   49.518620
    1.100000   35.625467   37.077353   38.655167
    1.200000   29.198915   30.509022   31.151243
    1.300000   24.360885   26.069384   25.996612
    1.400000   20.766229   22.362885   22.339222
    1.500000   17.898578   19.287887   19.996784
    1.600000   15.776629   17.173191   18.634249
    1.700000   14.539544   15.962954   17.442132
    1.800000   13.748698   15.114419   15.892273
    1.900000   12.924839   14.019294   14.146264
    2.000000   12.002408   12.547442   12.634579
    2.100000   11.012647   10.935964   11.490746
    2.200000    9.984733    9.401256   10.530997
    2.300000    9.045844    8.101827    9.595912
    2.400000    8.234397    7.111157    8.581989
    2.500000    7.517520    6.447252    7.489357
    2.600000    6.924089    6.147719    6.555491
    2.700000    6.454203    6.146195    6.036032
    2.800000    6.045731    6.169664    5.820609
    2.900000    5.702109    5.993916    5.575569
    3.000000    5.519636    5.715887    5.242921
    3.100000    5.542546    5.547093    5.000721
    3.200000    5.679055    5.516782    4.900592
    3.300000    5.771034    5.496192    4.842104
    3.400000    5.716136    5.371571    4.729171
    3.500000    5.516888    5.149357    4.567619
    3.600000    5.256555    4.941650    4.449410
    3.700000    5.040692    4.852875    4.447545
    3.800000    4.934797    4.868823    4.574659
    3.900000    4.928767    4.887477    4.775155
    4.000000    4.954796    4.840403    4.943582
    4.100000    4.950743    4.754191    5.032872
    4.200000    4.872965    4.719825    5.078025
    4.300000    4.712498    4.768736    5.109178
    4.400000    4.534745    4.808664    5.112649
    4.500000    4.423205    4.755888    5.055318
    4.600000    4.387623    4.652173    4.939952
    4.700000    4.377862    4.579917    4.806247
    4.800000    4.368191    4.542547    4.672239
    4.900000    4.360922    4.488486    4.539621
    5.000000    4.342476    4.411328    4.413467
    5.100000    4.306003    4.350854    4.286846
    5.200000    4.273467    4.317607    4.160653
    5.300000    4.240329    4.281788    4.058882
    5.400000    4.177964    4.234359    3.987998
    5.500000    4.115386    4.204574    3.925033
    5.600000    4.099391    4.187369    3.850654
    5.700000    4.105674    4.127339    3.772292
    5.800000    4.089543    4.012679    3.727317
    5.900000    4.059466    3.899977    3.744665
    6.000000    4.024341    3.829510    3.801703
    6.100000    3.957420    3.789056    3.846373
    6.200000    3.867698    3.749494    3.848275
    6.300000    3.811409    3.704800    3.814586
    6.400000    3.807589    3.676005    3.776342
    6.500000    3.819755    3.677565    3.763006
    6.600000    3.812249    3.694069    3.774059
    6.700000    3.773415    3.697124    3.773942
    6.800000    3.704238    3.666336    3.720501
    6.900000    3.609221    3.595134    3.606936
    7.000000    3.502392    3.495737    3.477121
    7.100000    3.408388    3.394849    3.389168
    7.200000    3.342999    3.312667    3.351044
    7.300000    3.298557    3.243646    3.315265
    7.400000    3.257333    3.172648    3.257035
    7.500000    3.208742    3.103704    3.202275
    7.600000    3.148149    3.045157    3.157851
    7.700000    3.077305    2.989996    3.093050
    7.800000    3.009819    2.941071    3.007647
    7.900000    2.960481    2.915710    2.939609
    8.000000    2.928832    2.912311    2.904432
    8.100000    2.906334    2.907714    2.884833
    8.200000    2.890841    2.884775    2.867938
    8.300000    2.881359    2.846904    2.854903
    8.400000    2.864654    2.804511    2.836185
    8.500000    2.824078    2.755245    2.792643
    8.600000    2.767913    2.693492    2.725799
    8.700000    2.723770    2.628640    2.657698
    8.800000    2.701627    2.575730    2.612028
    8.900000    2.693511    2.541108    2.602679
    9.000000    2.693292    2.523054    2.618123
    9.100000    2.691482    2.517890    2.628140
    9.200000    2.676178    2.519424    2.612520
    9.300000    2.644032    2.513776    2.573729
    9.400000    2.598635    2.491333    2.529029
    9.500000    2.550377    2.458356    2.491826
    9.600000    2.514507    2.426330    2.464590
    9.700000    2.496700    2.399819    2.446710
    9.800000    2.485856    2.379717    2.433930
    9.900000    2.468895    2.369740    2.419428
   10.000000    2.447301    2.366388    2.399907
   10.100000    2.429427    2.352325    2.371041
   10.200000    2.411923    2.316227    2.329260
   10.300000    2.387377    2.270854    2.282436
   10.500000    2.338852    2.212002    2.208296
   11.000000    2.122527    2.010484    1.985423
   11.500000    1.968344    1.916196    1.921231
   12.000000    1.968041    1.955687    1.939382
   12.500000    1.902991    1.926604    1.966328
   13.000000    1.804434    1.806478    1.848751
   13.500000    1.804072    1.923116    1.868268
   14.000000    1.762365    1.816952    1.845245
   14.500000    1.684153    1.763274    1.766757
   15.000000    1.692746    1.708952    1.733327
   15.500000    1.665053    1.637089    1.658358
   16.000000    1.648271    1.648636    1.594850
   16.500000    1.592255    1.637518    1.621714
   17.000000    1.492696    1.548260    1.550279
   17.500000    1.480723    1.554631    1.557615
   18.000000    1.567700    1.532034    1.598802
   18.500000    1.576622    1.542388    1.542936
   19.000000    1.626877    1.530742    1.593377
   19.500000    1.618361    1.543128    1.593069
   20.000000    1.641238    1.554941    1.538153
   20.500000    1.572180    1.501451    1.517687
   21.000000    1.520803    1.450633    1.488055
   21.500000    1.460015    1.451231    1.412871
   22.000000    1.402130    1.406874    1.370282
   22.500000    1.284688    1.287707    1.267566
```

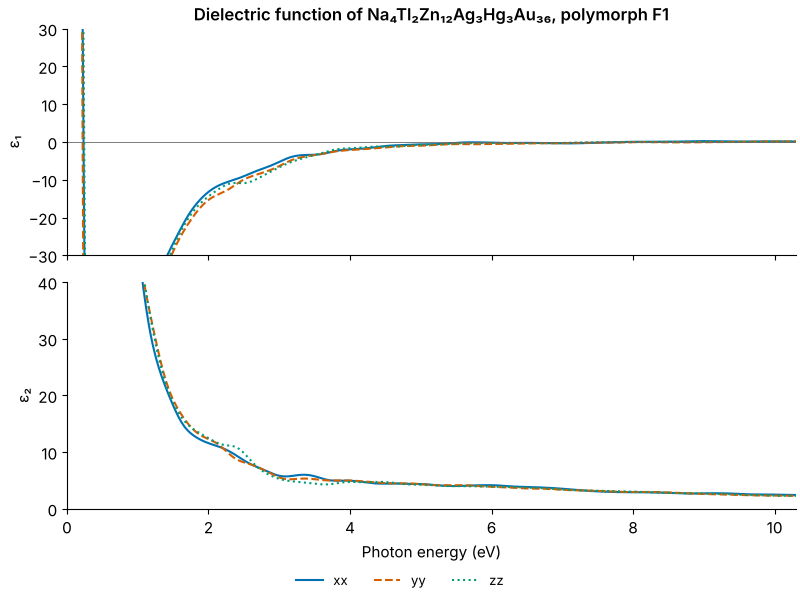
Ordering F1-1 (P1). The real (top) and imaginary (bottom) diagonal parts of the dielectric tensor from independent transitions in r²SCAN+rVV10, with the free electrons' term. It is drawn from 0.1 eV, with the scales cut.

The table gives the tensor that results, in the axes above, each value as a mean over 0.02 eV. The complex index is n + ik = √ε, the absorption coefficient is α = 4πk/λ, and the reflectance face on is |(√ε − 1)/(√ε + 1)|². In the table n, k and α are those of the mean of the tensor's diagonal, and R is the mean over its three principal polarisations.

| Energy (eV) | ε₁ xx | ε₁ yy | ε₁ zz | ε₂ xx | ε₂ yy | ε₂ zz | n | k | α (1/µm) | R (%) |
| --- | --- | --- | --- | --- | --- | --- | --- | --- | --- | --- |
| 0.2 | 93.27 | 94.43 | 141.42 | 724.03 | 937.22 | 770.60 | 21.537 | 18.819 | 38.15 | 90.0 |
| 0.3 | -122.81 | -211.12 | -119.86 | 507.51 | 603.86 | 548.48 | 14.531 | 19.037 | 57.89 | 90.3 |
| 0.4 | -170.75 | -241.92 | -182.04 | 305.08 | 325.62 | 326.41 | 9.417 | 16.939 | 68.67 | 90.4 |
| 0.5 | -147.10 | -189.01 | -156.76 | 186.67 | 182.50 | 195.95 | 6.544 | 14.392 | 72.93 | 90.1 |
| 0.6 | -115.95 | -138.87 | -122.58 | 124.32 | 115.08 | 129.96 | 5.011 | 12.285 | 74.71 | 89.3 |
| 0.7 | -90.48 | -102.41 | -96.48 | 90.53 | 82.02 | 94.22 | 4.167 | 10.669 | 75.69 | 88.1 |
| 0.8 | -73.22 | -78.73 | -78.08 | 71.96 | 65.61 | 73.01 | 3.693 | 9.503 | 77.06 | 86.9 |
| 0.9 | -63.31 | -64.94 | -65.53 | 59.05 | 55.43 | 58.92 | 3.323 | 8.697 | 79.33 | 85.9 |
| 1.0 | -56.27 | -56.08 | -56.57 | 47.24 | 46.68 | 48.21 | 2.939 | 8.059 | 81.68 | 85.4 |
| 1.1 | -49.01 | -49.08 | -49.47 | 37.03 | 39.16 | 39.54 | 2.581 | 7.473 | 83.32 | 85.0 |
| 1.2 | -41.72 | -43.46 | -43.45 | 29.67 | 32.92 | 32.40 | 2.283 | 6.935 | 84.35 | 84.5 |
| 1.3 | -35.52 | -38.60 | -37.95 | 24.80 | 27.26 | 26.48 | 2.032 | 6.441 | 84.87 | 84.0 |
| 1.4 | -30.74 | -33.66 | -32.70 | 21.28 | 22.53 | 21.90 | 1.832 | 5.977 | 84.81 | 83.2 |
| 1.5 | -26.87 | -29.03 | -27.99 | 18.24 | 19.25 | 18.69 | 1.687 | 5.550 | 84.38 | 82.2 |
| 1.6 | -23.25 | -25.23 | -24.00 | 15.66 | 16.97 | 16.47 | 1.585 | 5.164 | 83.75 | 81.0 |
| 1.7 | -19.88 | -22.08 | -20.68 | 13.90 | 15.18 | 14.94 | 1.523 | 4.816 | 82.99 | 79.4 |
| 1.8 | -17.10 | -19.35 | -18.03 | 12.83 | 13.81 | 13.94 | 1.498 | 4.517 | 82.40 | 77.5 |
| 1.9 | -14.93 | -17.06 | -16.01 | 12.10 | 12.90 | 13.17 | 1.490 | 4.269 | 82.20 | 75.6 |
| 2.0 | -13.22 | -15.35 | -14.42 | 11.57 | 12.30 | 12.45 | 1.488 | 4.068 | 82.45 | 73.8 |
| 2.1 | -11.96 | -14.23 | -13.05 | 11.16 | 11.68 | 11.78 | 1.477 | 3.906 | 83.14 | 72.3 |
| 2.2 | -11.07 | -13.38 | -11.83 | 10.70 | 10.74 | 11.32 | 1.449 | 3.767 | 84.00 | 71.2 |
| 2.3 | -10.39 | -12.36 | -11.03 | 10.10 | 9.60 | 11.14 | 1.412 | 3.641 | 84.87 | 70.4 |
| 2.4 | -9.77 | -11.10 | -10.87 | 9.35 | 8.70 | 10.80 | 1.363 | 3.527 | 85.79 | 69.8 |
| 2.5 | -9.06 | -9.95 | -10.89 | 8.54 | 8.19 | 9.83 | 1.297 | 3.413 | 86.49 | 69.3 |
| 2.6 | -8.27 | -9.14 | -10.49 | 7.84 | 7.81 | 8.47 | 1.224 | 3.286 | 86.60 | 68.8 |
| 2.7 | -7.52 | -8.52 | -9.63 | 7.28 | 7.33 | 7.26 | 1.158 | 3.147 | 86.11 | 68.1 |
| 2.8 | -6.84 | -7.92 | -8.63 | 6.75 | 6.74 | 6.37 | 1.103 | 3.002 | 85.20 | 67.1 |
| 2.9 | -6.12 | -7.24 | -7.64 | 6.22 | 6.10 | 5.73 | 1.056 | 2.848 | 83.72 | 65.7 |
| 3.0 | -5.27 | -6.38 | -6.70 | 5.82 | 5.53 | 5.27 | 1.033 | 2.681 | 81.51 | 63.5 |
| 3.1 | -4.44 | -5.43 | -5.84 | 5.70 | 5.22 | 4.99 | 1.053 | 2.519 | 79.14 | 60.1 |
| 3.2 | -3.82 | -4.63 | -5.10 | 5.82 | 5.21 | 4.82 | 1.103 | 2.395 | 77.68 | 56.7 |
| 3.3 | -3.52 | -4.10 | -4.50 | 5.97 | 5.31 | 4.69 | 1.150 | 2.315 | 77.45 | 54.2 |
| 3.4 | -3.44 | -3.76 | -3.98 | 5.97 | 5.32 | 4.57 | 1.170 | 2.258 | 77.81 | 52.6 |
| 3.5 | -3.39 | -3.48 | -3.49 | 5.73 | 5.22 | 4.41 | 1.167 | 2.194 | 77.85 | 51.1 |
| 3.6 | -3.19 | -3.15 | -2.95 | 5.36 | 5.07 | 4.29 | 1.163 | 2.110 | 76.98 | 49.1 |
| 3.7 | -2.80 | -2.79 | -2.41 | 5.05 | 4.99 | 4.31 | 1.186 | 2.018 | 75.68 | 46.4 |
| 3.8 | -2.38 | -2.49 | -1.99 | 4.95 | 4.99 | 4.47 | 1.232 | 1.950 | 75.12 | 43.9 |
| 3.9 | -2.10 | -2.28 | -1.77 | 4.97 | 5.00 | 4.65 | 1.272 | 1.915 | 75.70 | 42.3 |
| 4.0 | -1.96 | -2.13 | -1.66 | 4.95 | 4.98 | 4.72 | 1.290 | 1.893 | 76.73 | 41.5 |
| 4.1 | -1.86 | -2.01 | -1.55 | 4.85 | 4.91 | 4.70 | 1.292 | 1.865 | 77.48 | 40.8 |
| 4.2 | -1.72 | -1.89 | -1.39 | 4.69 | 4.81 | 4.67 | 1.293 | 1.827 | 77.79 | 39.8 |
| 4.3 | -1.52 | -1.75 | -1.26 | 4.53 | 4.69 | 4.70 | 1.299 | 1.787 | 77.90 | 38.7 |
| 4.4 | -1.28 | -1.58 | -1.20 | 4.44 | 4.60 | 4.74 | 1.310 | 1.753 | 78.16 | 37.7 |
| 4.5 | -1.07 | -1.42 | -1.22 | 4.43 | 4.53 | 4.71 | 1.320 | 1.726 | 78.71 | 36.8 |
| 4.6 | -0.93 | -1.26 | -1.22 | 4.45 | 4.49 | 4.58 | 1.324 | 1.701 | 79.30 | 36.1 |
| 4.7 | -0.85 | -1.14 | -1.14 | 4.43 | 4.48 | 4.42 | 1.327 | 1.674 | 79.75 | 35.4 |
| 4.8 | -0.77 | -1.06 | -0.99 | 4.40 | 4.47 | 4.30 | 1.332 | 1.648 | 80.18 | 34.7 |
| 4.9 | -0.69 | -1.03 | -0.85 | 4.38 | 4.43 | 4.26 | 1.339 | 1.627 | 80.83 | 34.0 |
| 5.0 | -0.65 | -0.99 | -0.76 | 4.36 | 4.34 | 4.26 | 1.340 | 1.612 | 81.69 | 33.6 |
| 5.1 | -0.64 | -0.91 | -0.73 | 4.29 | 4.23 | 4.21 | 1.333 | 1.593 | 82.34 | 33.2 |
| 5.2 | -0.59 | -0.79 | -0.68 | 4.18 | 4.16 | 4.12 | 1.327 | 1.565 | 82.47 | 32.5 |
| 5.3 | -0.49 | -0.68 | -0.58 | 4.08 | 4.14 | 4.04 | 1.331 | 1.534 | 82.42 | 31.6 |
| 5.4 | -0.36 | -0.60 | -0.47 | 4.02 | 4.15 | 4.00 | 1.343 | 1.510 | 82.67 | 30.9 |
| 5.5 | -0.23 | -0.57 | -0.39 | 4.01 | 4.16 | 4.00 | 1.356 | 1.496 | 83.38 | 30.4 |
| 5.6 | -0.14 | -0.57 | -0.35 | 4.05 | 4.15 | 4.00 | 1.365 | 1.489 | 84.52 | 30.1 |
| 5.7 | -0.10 | -0.60 | -0.32 | 4.10 | 4.10 | 3.98 | 1.366 | 1.485 | 85.82 | 30.0 |
| 5.8 | -0.11 | -0.59 | -0.29 | 4.14 | 4.01 | 3.95 | 1.363 | 1.479 | 86.95 | 29.9 |
| 5.9 | -0.13 | -0.55 | -0.26 | 4.15 | 3.93 | 3.93 | 1.361 | 1.472 | 88.01 | 29.7 |
| 6.0 | -0.18 | -0.51 | -0.25 | 4.15 | 3.88 | 3.92 | 1.357 | 1.468 | 89.24 | 29.6 |
| 6.1 | -0.25 | -0.48 | -0.24 | 4.10 | 3.84 | 3.89 | 1.348 | 1.463 | 90.47 | 29.6 |
| 6.2 | -0.28 | -0.48 | -0.24 | 4.01 | 3.79 | 3.86 | 1.336 | 1.455 | 91.46 | 29.5 |
| 6.3 | -0.27 | -0.47 | -0.25 | 3.93 | 3.72 | 3.83 | 1.324 | 1.444 | 92.20 | 29.3 |
| 6.4 | -0.25 | -0.43 | -0.26 | 3.87 | 3.64 | 3.78 | 1.315 | 1.430 | 92.79 | 29.0 |
| 6.5 | -0.24 | -0.38 | -0.26 | 3.84 | 3.58 | 3.72 | 1.310 | 1.418 | 93.41 | 28.7 |
| 6.6 | -0.26 | -0.33 | -0.26 | 3.80 | 3.55 | 3.68 | 1.305 | 1.409 | 94.28 | 28.5 |
| 6.7 | -0.28 | -0.32 | -0.28 | 3.75 | 3.54 | 3.63 | 1.297 | 1.405 | 95.41 | 28.4 |
| 6.8 | -0.31 | -0.34 | -0.30 | 3.70 | 3.50 | 3.57 | 1.282 | 1.399 | 96.44 | 28.4 |
| 6.9 | -0.34 | -0.34 | -0.30 | 3.62 | 3.43 | 3.47 | 1.264 | 1.388 | 97.04 | 28.3 |
| 7.0 | -0.37 | -0.32 | -0.27 | 3.53 | 3.35 | 3.37 | 1.248 | 1.370 | 97.19 | 28.0 |
| 7.1 | -0.38 | -0.28 | -0.21 | 3.42 | 3.29 | 3.30 | 1.237 | 1.349 | 97.07 | 27.5 |
| 7.2 | -0.36 | -0.24 | -0.16 | 3.31 | 3.25 | 3.26 | 1.231 | 1.329 | 97.01 | 27.0 |
| 7.3 | -0.31 | -0.21 | -0.13 | 3.20 | 3.22 | 3.24 | 1.228 | 1.313 | 97.17 | 26.6 |
| 7.4 | -0.26 | -0.21 | -0.11 | 3.12 | 3.19 | 3.22 | 1.223 | 1.299 | 97.45 | 26.2 |
| 7.5 | -0.20 | -0.20 | -0.10 | 3.06 | 3.15 | 3.19 | 1.218 | 1.285 | 97.69 | 25.9 |
| 7.6 | -0.15 | -0.19 | -0.09 | 3.01 | 3.09 | 3.16 | 1.214 | 1.271 | 97.91 | 25.5 |
| 7.7 | -0.09 | -0.16 | -0.09 | 2.96 | 3.03 | 3.12 | 1.209 | 1.256 | 98.03 | 25.1 |
| 7.8 | -0.03 | -0.12 | -0.08 | 2.93 | 2.98 | 3.08 | 1.208 | 1.240 | 98.06 | 24.7 |
| 7.9 | 0.02 | -0.07 | -0.07 | 2.92 | 2.95 | 3.05 | 1.211 | 1.228 | 98.29 | 24.3 |
| 8.0 | 0.04 | -0.03 | -0.07 | 2.92 | 2.95 | 3.01 | 1.214 | 1.220 | 98.95 | 24.0 |
| 8.1 | 0.05 | -0.01 | -0.07 | 2.91 | 2.96 | 2.98 | 1.213 | 1.216 | 99.87 | 23.9 |
| 8.2 | 0.06 | -0.03 | -0.07 | 2.89 | 2.96 | 2.93 | 1.208 | 1.213 | 100.79 | 23.9 |
| 8.3 | 0.06 | -0.05 | -0.06 | 2.87 | 2.95 | 2.88 | 1.200 | 1.207 | 101.55 | 23.8 |
| 8.4 | 0.06 | -0.08 | -0.03 | 2.84 | 2.91 | 2.83 | 1.193 | 1.199 | 102.11 | 23.6 |
| 8.5 | 0.06 | -0.09 | 0.00 | 2.80 | 2.87 | 2.80 | 1.185 | 1.190 | 102.56 | 23.4 |
| 8.6 | 0.08 | -0.11 | 0.01 | 2.74 | 2.82 | 2.78 | 1.178 | 1.180 | 102.88 | 23.2 |
| 8.7 | 0.12 | -0.11 | 0.02 | 2.69 | 2.76 | 2.76 | 1.172 | 1.168 | 103.01 | 22.9 |
| 8.8 | 0.17 | -0.11 | 0.03 | 2.68 | 2.70 | 2.73 | 1.169 | 1.155 | 103.04 | 22.6 |
| 8.9 | 0.21 | -0.08 | 0.04 | 2.69 | 2.64 | 2.71 | 1.170 | 1.146 | 103.34 | 22.3 |
| 9.0 | 0.22 | -0.06 | 0.04 | 2.71 | 2.60 | 2.70 | 1.170 | 1.141 | 104.10 | 22.2 |
| 9.1 | 0.21 | -0.04 | 0.02 | 2.73 | 2.57 | 2.68 | 1.167 | 1.139 | 105.10 | 22.2 |
| 9.2 | 0.18 | -0.03 | 0.00 | 2.73 | 2.53 | 2.64 | 1.159 | 1.137 | 106.01 | 22.2 |
| 9.3 | 0.15 | -0.01 | -0.02 | 2.71 | 2.50 | 2.59 | 1.149 | 1.132 | 106.69 | 22.1 |
| 9.4 | 0.11 | 0.00 | -0.02 | 2.68 | 2.46 | 2.52 | 1.137 | 1.123 | 107.00 | 22.0 |
| 9.5 | 0.09 | 0.02 | 0.01 | 2.61 | 2.43 | 2.47 | 1.128 | 1.110 | 106.91 | 21.7 |
| 9.6 | 0.11 | 0.03 | 0.03 | 2.56 | 2.40 | 2.43 | 1.123 | 1.096 | 106.65 | 21.3 |
| 9.7 | 0.14 | 0.06 | 0.05 | 2.52 | 2.36 | 2.40 | 1.121 | 1.084 | 106.52 | 21.0 |
| 9.8 | 0.16 | 0.08 | 0.07 | 2.52 | 2.34 | 2.37 | 1.121 | 1.074 | 106.67 | 20.7 |
| 9.9 | 0.16 | 0.11 | 0.09 | 2.51 | 2.32 | 2.33 | 1.120 | 1.067 | 107.04 | 20.5 |
| 10.0 | 0.14 | 0.12 | 0.11 | 2.49 | 2.32 | 2.31 | 1.118 | 1.061 | 107.54 | 20.3 |
| 10.1 | 0.14 | 0.12 | 0.12 | 2.47 | 2.31 | 2.29 | 1.115 | 1.057 | 108.17 | 20.2 |
| 10.2 | 0.13 | 0.11 | 0.13 | 2.45 | 2.29 | 2.28 | 1.110 | 1.053 | 108.87 | 20.2 |
| 10.5 | 0.11 | 0.13 | 0.14 | 2.34 | 2.18 | 2.19 | 1.088 | 1.028 | 109.44 | 19.7 |
| 11.0 | 0.10 | 0.17 | 0.22 | 2.14 | 2.05 | 2.05 | 1.061 | 0.982 | 109.43 | 18.6 |
| 11.5 | 0.22 | 0.31 | 0.35 | 2.00 | 1.92 | 1.98 | 1.068 | 0.921 | 107.40 | 16.7 |
| 12.0 | 0.27 | 0.34 | 0.37 | 1.96 | 1.92 | 1.91 | 1.070 | 0.904 | 109.98 | 16.1 |
| 12.5 | 0.30 | 0.40 | 0.42 | 1.87 | 1.86 | 1.91 | 1.069 | 0.879 | 111.33 | 15.4 |
| 13.0 | 0.41 | 0.54 | 0.48 | 1.80 | 1.82 | 1.86 | 1.088 | 0.839 | 110.60 | 14.1 |
| 13.5 | 0.37 | 0.46 | 0.44 | 1.78 | 1.92 | 1.85 | 1.077 | 0.858 | 117.41 | 14.7 |
| 14.0 | 0.42 | 0.44 | 0.44 | 1.74 | 1.82 | 1.86 | 1.070 | 0.843 | 119.67 | 14.3 |
| 14.5 | 0.42 | 0.38 | 0.40 | 1.68 | 1.82 | 1.76 | 1.048 | 0.837 | 123.01 | 14.4 |
| 15.0 | 0.46 | 0.34 | 0.42 | 1.69 | 1.73 | 1.73 | 1.040 | 0.824 | 125.33 | 14.1 |
| 15.5 | 0.43 | 0.38 | 0.35 | 1.66 | 1.63 | 1.68 | 1.022 | 0.810 | 127.29 | 13.8 |
| 16.0 | 0.46 | 0.42 | 0.41 | 1.61 | 1.63 | 1.59 | 1.024 | 0.785 | 127.27 | 13.1 |
| 16.5 | 0.39 | 0.39 | 0.42 | 1.63 | 1.61 | 1.58 | 1.014 | 0.793 | 132.55 | 13.4 |
| 17.0 | 0.41 | 0.37 | 0.42 | 1.52 | 1.59 | 1.56 | 1.001 | 0.778 | 134.01 | 13.1 |
| 17.5 | 0.46 | 0.38 | 0.51 | 1.50 | 1.52 | 1.57 | 1.011 | 0.757 | 134.20 | 12.4 |
| 18.0 | 0.49 | 0.40 | 0.40 | 1.53 | 1.52 | 1.64 | 1.013 | 0.771 | 140.74 | 12.8 |
| 18.5 | 0.47 | 0.38 | 0.33 | 1.59 | 1.53 | 1.58 | 1.001 | 0.782 | 146.58 | 13.3 |
| 19.0 | 0.43 | 0.40 | 0.35 | 1.61 | 1.51 | 1.57 | 1.001 | 0.781 | 150.47 | 13.2 |
| 19.5 | 0.33 | 0.34 | 0.29 | 1.63 | 1.56 | 1.57 | 0.985 | 0.806 | 159.28 | 14.2 |
| 20.0 | 0.25 | 0.24 | 0.19 | 1.64 | 1.59 | 1.56 | 0.959 | 0.832 | 168.69 | 15.3 |
| 20.5 | 0.12 | 0.14 | 0.14 | 1.58 | 1.51 | 1.48 | 0.912 | 0.836 | 173.62 | 16.2 |
| 21.0 | 0.07 | 0.13 | 0.14 | 1.51 | 1.46 | 1.46 | 0.893 | 0.826 | 175.78 | 16.3 |
| 21.5 | 0.04 | 0.07 | 0.05 | 1.45 | 1.44 | 1.43 | 0.865 | 0.834 | 181.63 | 17.1 |
| 22.0 | -0.07 | -0.04 | -0.04 | 1.42 | 1.40 | 1.40 | 0.823 | 0.853 | 190.26 | 18.8 |
| 22.5 | -0.17 | -0.11 | -0.15 | 1.28 | 1.28 | 1.27 | 0.755 | 0.845 | 192.68 | 20.4 |

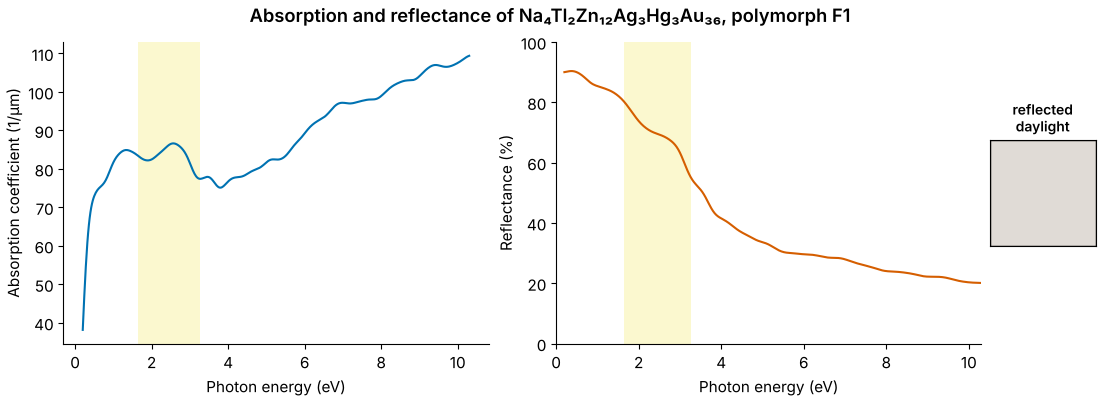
Ordering F1-1 (P1). The absorption coefficient of the mean permittivity (left), and the reflectance face on as a mean over polarisations, smoothed by 0.05 eV (middle). Yellow marks the visible range. The square is the colour of reflected daylight.

Reflected daylight has the CIELAB coordinates L* 88, a* 1, b* 3, which is light grey.

### Energy loss and films

A fast electron loses energy in proportion to −Im(1/ε), which peaks at a plasmon, where ε₁ passes through zero. A peak at which ε₁ stays far from zero comes from transitions between bands, and the main plasmon can lie above the range shown. Local fields, which are left out, move such peaks. The curve is highest near the end of its range, and isn't reliable there, since local fields can damp such a rise strongly and the calculated bands are running out.

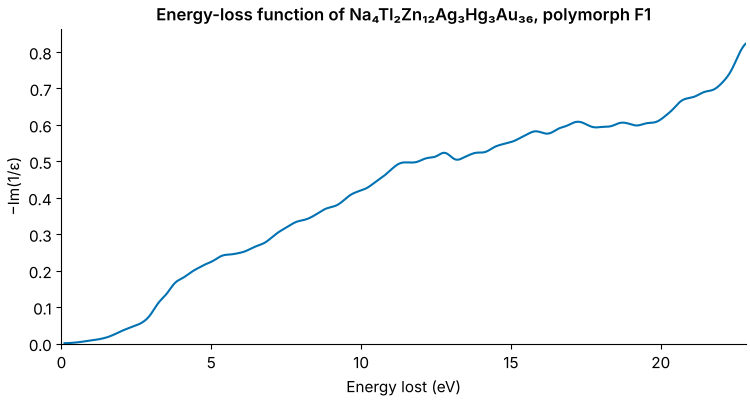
Ordering F1-1 (P1). The loss function of the mean permittivity, as fast electrons would see it at small angles, smoothed by 0.1 eV.

A free-standing film of thickness d passes the share |(1 − r²) e^(iδ) / (1 − r² e^(2iδ))|² of the light, with r = (√ε − 1)/(√ε + 1) and δ = 2π √ε d/λ. The table gives it in %, for the mean permittivity.

| Wavelength (nm) | 5 nm | 20 nm | 50 nm |
| --- | --- | --- | --- |
| 193 | 58.0 | 15.8 | 1.1 |
| 248 | 60.9 | 18.6 | 1.8 |
| 355 | 64.4 | 20.1 | 2.2 |
| 405 | 65.3 | 19.3 | 1.9 |
| 486 | 57.2 | 13.0 | 1.0 |
| 589 | 53.8 | 11.5 | 0.9 |
| 656 | 53.0 | 10.8 | 0.9 |
| 1064 | 36.6 | 5.0 | 0.3 |
| 1550 | 28.0 | 3.4 | 0.3 |
| 2500 | 16.6 | 1.7 | 0.1 |

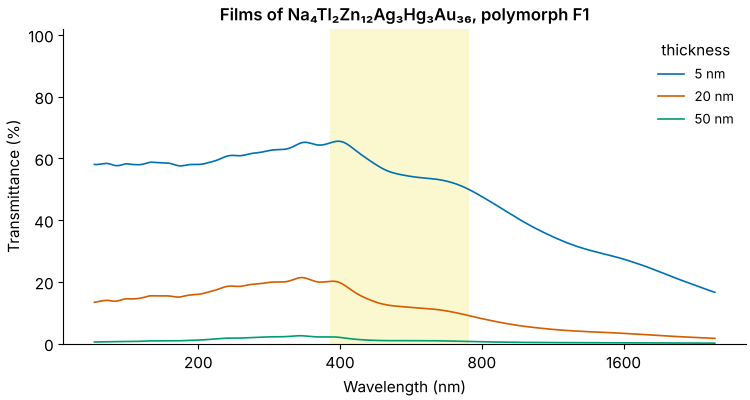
Ordering F1-1 (P1). The transmittance of free-standing films of fine grains. Yellow marks the visible range.

### Error bars

Each value was found again on each mesh alone. Its error bar is their standard deviation. The meshes are close to each other, so that covers only part of the sampling's error, and not the smearing, the functional or the assumed damping. Every mesh has the carriers' plasma energies, whose own error is left out.

|  | Value | 2×2×2 | 3×2×2 | 3×3×3 | ± |
| --- | --- | --- | --- | --- | --- |
| Reflectance at 193 nm (%) | 28.9 | 31.2 | 28.5 | 27.3 | 2.0 |
| Reflectance at 450 nm (%) | 67.6 | 71.2 | 66.3 | 63.6 | 3.9 |
| Reflectance at 589 nm (%) | 72.3 | 72.4 | 70.7 | 73.6 | 1.5 |
| Reflectance at 1550 nm (%) | 86.9 | 89.3 | 85.7 | 85.3 | 2.2 |

## Ordering F1-554 (P1)

### Set-up

The cell has 60 atoms, and these vectors in Å, which fix the axes x, y and z and all fractional coordinates: a₁ = (9.6914, 0.0007, -0.0374); a₂ = (1.8312, 10.4025, -0.0294); a₃ = (2.8569, 0.5721, 10.2055). The ground state is that of r²SCAN+rVV10 in VASP, at 600 eV on a 4×3×4 mesh, with 1003 valence electrons.

```
       N       E                     dE             d eps       ncg     rms          rms(c)
DAV:   1    -0.221211787250E+04   -0.22121E+04   -0.27159E+01 48304   0.312E+01    0.188E+01
DAV:   2    -0.221089564368E+04    0.12222E+01   -0.59951E+00 49304   0.266E+01    0.166E+01
DAV:   3    -0.221095797866E+04   -0.62335E-01   -0.11473E+00 51288   0.764E+00    0.131E+01
DAV:   4    -0.221096256415E+04   -0.45855E-02   -0.32154E-01 44880   0.998E+00    0.214E+00
DAV:   5    -0.221094170950E+04    0.20855E-01   -0.15437E-01 44360   0.816E+00    0.678E-01
DAV:   6    -0.221094664591E+04   -0.49364E-02   -0.52441E-02 54488   0.125E+00    0.356E-01
DAV:   7    -0.221094686612E+04   -0.22021E-03   -0.47299E-03 48952   0.523E-01    0.236E-01
DAV:   8    -0.221094691065E+04   -0.44534E-04   -0.10529E-03 39704   0.697E-01    0.147E-01
DAV:   9    -0.221094695070E+04   -0.40043E-04   -0.61026E-04 45456   0.283E-01    0.498E-02
DAV:  10    -0.221094693446E+04    0.16235E-04   -0.14031E-04 23576   0.175E-01
   1 F= -.22109469E+04 E0= -.22109094E+04  d E =-.751079E-01
```
